# The orderings of CrGaPRu3O9 on framework F4

The nominal charges in CrGaPRu3O9 are Cr +3, Ga +3, P +3, Ru +3 and O -2. This lists ways in which its elements can be arranged on one framework, each relaxed, atoms and cell together. These energies come from a learned interatomic potential, not from DFT, and are for static structures at zero pressure.

Framework F4 was taken from state S4006. In its cell of 60 atoms, P, Cr, Ga and Ru share sites, which gives 93699005400 arrangements. With the shared sites taken as alike it has space group P1, and 2 symmetry operations map the cell on itself. 1400 distinct ones were relaxed. A lattice cluster expansion proposed most of them, by importance sampling, but every energy is the potential's own. In 587 the atoms left the framework as they relaxed.

The mean cell, in Å and degrees: a 8.242, b 7.903, c 11.395, α 78.7, β 77.8, γ 98.5
Its other atoms, in fractional coordinates:
O 0.479 0.258 0.051
O 0.150 0.443 0.678
O 0.068 0.230 0.024
O 0.916 0.063 0.505
O 0.093 0.584 0.861
O 0.734 0.049 0.072
O 0.027 0.770 0.652
O 0.132 0.377 0.350
O 0.653 0.404 0.423
O 0.154 0.144 0.218
O 0.922 0.419 0.546
O 0.925 0.209 0.841
O 0.776 0.467 0.008
O 0.668 0.483 0.810
O 0.918 0.663 0.358
O 0.200 0.180 0.560
O 0.348 0.352 0.834
O 0.890 0.416 0.212
O 0.963 0.756 0.048
O 0.664 0.963 0.679
O 0.567 0.744 0.028
O 0.411 0.554 0.520
O 0.611 0.111 0.867
O 0.240 0.542 0.070
O 0.527 0.260 0.659
O 0.609 0.872 0.353
O 0.153 0.899 0.413
O 0.650 0.630 0.224
O 0.407 0.923 0.557
O 0.415 0.702 0.846
O 0.274 0.957 0.001
O 0.167 0.994 0.807
O 0.402 0.165 0.359
O 0.689 0.678 0.552
O 0.842 0.849 0.836
O 0.394 0.918 0.207
The shared sites:
1 0.161 0.427 0.527
2 0.984 0.708 0.500
3 0.093 0.350 0.159
4 0.862 0.612 0.826
5 0.799 0.566 0.124
6 0.105 0.346 0.859
7 0.686 0.245 0.957
8 0.949 0.005 0.961
9 0.164 0.149 0.394
10 0.775 0.177 0.610
11 0.039 0.000 0.690
12 0.890 0.412 0.380
13 0.657 0.933 0.524
14 0.487 0.197 0.506
15 0.588 0.837 0.157
16 0.377 0.094 0.830
17 0.301 0.077 0.109
18 0.597 0.859 0.861
19 0.191 0.739 0.950
20 0.450 0.522 0.960
21 0.637 0.639 0.404
22 0.252 0.684 0.620
23 0.533 0.485 0.685
24 0.386 0.909 0.379

Each line gives the elements on the shared sites in that order, the space group before relaxing if it isn't P1, the number of arrangements that symmetry makes the same as this one, the relaxed volume in Å³/atom, and the energy in meV per atom above the lowest state of CrGaPRu3O9 that the search found. These are the 100 lowest of the 1400, in no order.

Ru Ru P Ru Ga Ru Cr Ru P Ga Ru Ru Ru Ga P Ru Cr Cr Ru Cr Ru Ga Ru P, ×2, 11.25, +192.7, left the framework
Ru Ru P Ru Ga Ru Cr Ru P Ga Ga Ru Ru Ru P Ru Cr Ru Cr Cr P Ga Ru Ru, ×2, 11.14, +179.2, left the framework
Ru Ru P Ru Cr Ru Cr Ru P Ga Ga Ru Ru Ru P Ga Cr Cr Ru Ru P Ru Ga Ru, ×2, 11.26, +199.1
Ru Ru P Ru Ga Ru Cr Ru Ga Ru Ru Ru Ru Cr P Ru Cr Ru Cr Ru P Ga Ga P, ×2, 10.88, +195.4
Ru Ru P Ru Cr Ru Cr Ru P Ga Cr Ru Ga Ru P Ru Ga Ru Ru Ru P Ga Ru Cr, ×2, 11.11, +194.4
Ru Ru P Cr Ga Ru Cr Cr Ru Ga P Ru Ga Ru P Ru Ga Ru Cr Ru Ru Ru Ru P, ×2, 11.09, +193.8, left the framework
Ru Ru P Ru Ga Cr Cr Ru Ga Ru Ru Ru Ru Ru P Ru Cr Ru Ru Cr P Ga Ga P, ×2, 10.91, +198.5
Ru Ru P Ga Ga Ru Cr Cr Ga Ru Ru Ru Ru Ru P Ru Cr Ru Cr Ru P Ru Ga P, ×2, 11.36, +176.3, left the framework
Ru Ru P Ru Cr Ru Ru Ru P Ga Ru Ru Ga Ru P Ru Ga Ru Cr Cr P Ga Cr Ru, ×2, 11.14, +191.2
Ru Ru P Ru Ga Ru Cr Ru Ru Ga Ru Cr Ru Ru P Ru Cr Ru Cr Ru P Ga Ga P, ×2, 11.57, +189.2
Ru Ru P Ru Ga Ru Cr Ru P Ga Cr Ru Ru Ru P Ru Ga Ga Cr Ru P Cr Ru Ru, ×2, 11.13, +194.0
Ru Ru P Ru Ga Ru Cr Ru Ru Ru P Ru Ru Ga P Ru Cr Ru Cr Cr Ru Ga Ga P, ×2, 10.98, +197.3, left the framework
Ru Ru P Ru Ga Ru Cr Ru Ru Ru Ru Cr Ru Ga P Ru P Ru Cr Ru Cr Ga Ga P, ×2, 11.28, +194.2, left the framework
Ru Ru P Ru Ga Ru Cr Ru Ga Ru Ru Ru Ru Ru P Ru Cr Ru Cr Cr P Ga Ga P, ×2, 10.83, +170.4, left the framework
Ru Ru P Ru Ga Ru Cr Ru Ru Ru Ru Ru Ru Ga P Cr Ru Ru Cr Cr P Ga Ga P, ×2, 11.11, +184.5, left the framework
Ru Ru P Ru Cr Ru Ru Cr Ga Ga Ga P Ru Ru P Ru Cr Ru Cr Ru P Ga Ru Ru, ×2, 11.01, +194.9
Ru Ru P Cr Cr Ru Ga Ru P Ga Cr Ru Ru Ru P Ga Ga Ru Cr Ru P Ru Ru Ru, ×2, 11.07, +185.6, left the framework
Ru Ru P Ru Cr Ru Ga Cr Ga Ga P Ru Ru Ru P Ga Cr Ru Ru Ru P Ru Ru Cr, ×2, 11.18, +198.0, left the framework
Ru Ru P Ru Ga Ru Cr Ru Ga Ru Ru Ru Ru Cr P Ru Cr Ru Ru Cr P Ga Ga P, ×2, 10.85, +174.0, left the framework
Ru Ru P Ru Ga Ru Cr Ru Ru Ga Ru Ru Ru Ru P Ru Cr Ru Cr Cr P Ga Ga P, ×2, 11.38, +182.0, left the framework
Ru Cr P Ru Ga Ru Cr Ru Ru Ga Cr P Ru Ru P Cr Ga Ga Ru Ru P Ru Ru Ru, ×2, 10.80, +177.8, left the framework
Ru Ru P Ga Ga Ga Ru Cr P Ru Cr Ru Ru Ru P Ga Cr Ru Cr Ru P Ru Ru Ru, ×2, 10.91, +191.6, left the framework
Ru Ru P Ru Ga Ru Cr Ru Ru Ru Ru Ru Ru Ga P Ru Cr Ru Cr Cr P Ga Ga P, ×2, 11.09, +167.0, left the framework
Ru Ru P Ru Ga Ru Cr Ru Cr Ga Ga P Ru Ru P Ru Ru Ru Cr Cr P Ru Ga Ru, ×2, 11.05, +193.2, left the framework
Ru Ru P Ru Ga Ru Cr Cr P Ga Cr Ru Ru Cr P Ru Ga Ru Ru Ru P Ga Ru Ru, ×2, 11.23, +175.7, left the framework
Ru Ru P Ru Ga Ru Cr Cr P P Ru Ru Ru Ru P Ru Cr Ga Cr Ru Ru Ru Ga Ga, ×2, 11.22, +193.5, left the framework
Ru Ru P Ru Ga Ru Cr Ru Cr Ga P Cr Ga Ru P Ru Ga Ru Cr Ru P Ru Ru Ru, ×2, 11.16, +185.5, left the framework
Ru Ru P Ru Cr Ru Cr Ru Ga Ga P Cr Ru Ru P Ru Ga Ru Cr Ru P Ga Ru Ru, ×2, 11.04, +175.2, left the framework
Ru Ru P Ru Ga Ru Cr Cr P Ga Ru Ru Ru Ru P Ru Cr Ru Ga Ru P Ga Ru Cr, ×2, 10.96, +195.4
Ru Ru P Ru Ga Ru Cr Ru Ru Ru Ru Cr Ru Ga P Ga Cr Ru Cr Ru P Ga Ru P, ×2, 11.30, +197.1
Ru Ru P Ru Ga Ru Cr Ru Ru Ru Ru Cr Ru Ga P Ru Cr Ru Cr Ru P Ga Ga P, ×2, 11.14, +155.2, left the framework
Ru Ru P Ru Cr Ru Ru Ru P Ga Ga Cr Ru Ga P Ru Ga Cr Cr Ru P Ru Ru Ru, ×2, 11.12, +187.1, left the framework
Ru Ru P Ru Cr Ga Ru Ru P Ga Cr Ru Cr Ru P Ru Ga Ru Ru Ru P Ga Cr Ru, ×2, 11.00, +196.4, left the framework
Ru Ru P Ru Ga Ru Cr Ru P Ga Cr Ru Ru Ru P Ru Ga Ru Cr Ru P Ga Ru Cr, ×2, 11.12, +180.2, left the framework
Ru Ru P Ru Ga Ru Ru Ru Ru Ru Ru Ru Ru Ga P Cr Cr Ru Cr Cr P Ga Ga P, ×2, 11.05, +184.8, left the framework
Ru Ru P Ru Ga Ru Cr Ru Cr Ga Cr Ru Ru Ru P Ru Cr Ru Ru Ru P Ga Ga P, ×2, 11.04, +177.8, left the framework
Ru Ru P Ru Ga Ru Ru Ru Ga Ru Ru Ru Ru Cr P Ru Cr Ru Cr Cr P Ga Ga P, ×2, 10.96, +175.5, left the framework
Cr Ru P Ru Ga Ru Cr Ru Ga Ga Ru P Ru Ru P Ru Cr Ru Ru Ru P Ga Cr Ru, ×2, 10.78, +194.8, left the framework
Ru Ru P Ru Ga Ru Cr Ru Ga Ru Ru Ru Ru Ru P Cr Cr Ru Cr Ru P Ga Ga P, ×2, 10.83, +195.0
Ru Ru P Ru Cr Ru Cr Ru Ru Ru Ru Cr Ru Ga P Ru Ga Ru Cr Ru P Ga Ga P, ×2, 11.51, +178.9, left the framework
Ru Ru P Ru Ga Ru Cr Ru P Ru Ru Ru Ru Ga P Ru Cr Ru Cr Cr Ru Ga Ga P, ×2, 10.96, +180.9, left the framework
Ru Ru P Ru Ga Cr Cr Ru Ru Ru Ru Ru Ru Ga P Ru Cr Ru Ru Cr P Ga Ga P, ×2, 11.11, +187.1, left the framework
Ru Ru P Ru Ga Ru Cr Ru Ga Ru Ru Ru Ru Ru P Ru Cr Ru Ga Cr P Ga Cr P, ×2, 10.77, +170.1, left the framework
Ru Ru P Ru Ga Ru Cr Cr P Ru Ru Ru Ga Ru P Ru Ga Cr Ga Ru P Cr Ru Ru, ×2, 11.10, +197.2, left the framework
Ru Ru P Ru Cr Ru Ru Cr Ga Ga P Cr Ru Ru P Ru Ga Ru Cr Ru P Ga Ru Ru, ×2, 11.03, +175.2, left the framework
Ru Ru P Cr Ga Ru Ru Ru P Ga Cr Ru Ru Ru P Ru Ga Ru Cr Ru P Ga Ru Cr, ×2, 11.11, +188.7, left the framework
Ru Ga P Ru Cr Ru Cr Ru Ru Ga Ru P Ru Ru P Ru Cr Cr Ru Ru P Ga Ga Ru, ×2, 10.88, +178.7, left the framework
Ru Ru P Ru Ga Ru Cr Ru Ga Ru Ru Ru Cr Ru P Ru Cr Ru Ru Cr P Ga Ga P, ×2, 10.93, +183.3
Ru Ru P Ru Ga Ru Cr Ru Ga Ga Ru Ru Ru Ru P Ru Cr Ru Cr Cr P Ga Ru P, ×2, 11.07, +181.2
Ru Ru P Ru Ga Ru Cr Ru Ru Cr Ru Ru Ru Ga P Ru Cr Ru Cr Ru P Ga Ga P, ×2, 10.95, +196.1, left the framework
Ru Ru P Ru Cr Ru Cr Ru P Ga Ru Ru Ru Ru P Ga Cr Cr Ru Ru P Ga Ga Ru, ×2, 11.09, +196.6
Ru Ru P Cr Ga Ru Cr Ru Ga Ru P Ga Ru Ru P Ru Cr Ru Cr Ru P Ga Ru Ru, ×2, 11.16, +197.3
Ru Cr P Ru Ga Ru Cr Ru Ga Ga P Ru Ru Ru P Ru Cr Ru Ga Ru P Ru Ru Cr, ×2, 11.18, +198.7, left the framework
Ru Ru P Ru Ga Ru Cr Ru Ru Ru Ru Ru Ru Ga P Ru Ru Cr Cr Cr P Ga Ga P, ×2, 11.01, +196.6, left the framework
Ru Ru P Ru Ga Ru Cr Ru Ru Ru Ru Ru Ru Ga P Ru Cr Cr Ru Cr P Ga Ga P, ×2, 10.94, +189.3, left the framework
Cr Ru P Ru Ga Ru Ru Ru Ru Ru Ru Ru Ru Ga P Ru Cr Ru Cr Cr P Ga Ga P, ×2, 10.92, +186.8, left the framework
Ru Ru P Ru Cr Ru Ga Cr P Ga Ga Ru Ru Ru P Cr Ga Cr Ru Ru P Ru Ru Ru, ×2, 11.16, +184.2, left the framework
Cr P Ru Ru P Ru Ru Ru Ru Ga Ga Cr Cr P Ru Ru P Ru Ru Ru Ru Ga Ga Cr, ×1, 11.26, +184.6, left the framework
Ru Ru P Cr Ga Ru Ru Ru Ru Ru Ru Ru Ru Ga P Ru Cr Ru Cr Cr P Ga Ga P, ×2, 11.05, +193.7, left the framework
Ru Ru P Ru Ga Ru Cr Ru Cr Ga Ru Ru Ru Ru P Cr Cr Ru Ru Ru P Ga Ga P, ×2, 11.05, +180.9, left the framework
Ru Ru P Ru Ga Ru Cr Cr Cr Ga Ru P Ru Ru P Ru Ga Ga Ru Ru P Ru Ru Cr, ×2, 11.31, +190.1, left the framework
Ru Ru P Ru Ga Ru Cr Ru Ru Ru P Ru Ru Ga P Ru Cr Ru Cr Cr P Ga Ga Ru, ×2, 11.11, +182.5
Ru Ru P Ru Ga Ru Cr Ru Ru Cr Ru Ru Ru Ga P Ru Cr Ru Ru Cr P Ga Ga P, ×2, 10.96, +189.2, left the framework
Ru Ru P Cr Ga Ru Cr Ru Ru Ga P Cr Ga Ru P Ru Ga Ru Cr Ru Ru Ru Ru P, ×2, 11.12, +193.7, left the framework
Ru Ru P Ru Ga Ru Cr Ru Ru Ru Ru Ru Ru Ga P Ru Cr Cr Cr Ru P Ga Ga P, ×2, 11.36, +195.6, left the framework
Ru Ru P Ru Ga Ru Ga Ru Ru Ru Ru Cr Ru Ga P Ru Cr Ru Cr Ru P Cr Ga P, ×2, 11.10, +195.1, left the framework
Ru Ru P Cr Cr Ru Cr Ru P Ga Ga Ru Ru Ru P Ru Ga Ru Cr Ru P Ga Ru Ru, ×2, 11.19, +185.1, left the framework
Ru Ru P Ru Cr Ru Cr Ru Ga Ga P Ru Ru Ru P Ru Cr Cr Ga Ru P Ru Ga Ru, ×2, 10.83, +196.8, left the framework
Ru Ga P Ga Cr Ga Ru Ru Cr Ru Ru P Ru Ru P Ru Ga Ru Cr Ru P Cr Ru Ru, ×2, 10.95, +174.2, left the framework
Ru Ru P Ru Ga Ru Ru Cr P Ga Cr Ru Ru Ru P Ru Ga Ru Cr Ru P Ga Ru Cr, ×2, 11.08, +187.2
Cr Ru P Ru Cr Ru Cr Cr Ru Ga Ru P Ru Ru P Ru Ga Ga Ru Ru P Ga Ru Ru, ×2, 10.89, +195.7, left the framework
Ru Ru P Ru Cr Ru Cr Ru Ga Ga P Ga Ru Ru P Ru Cr Cr Ru Ru P Ga Ru Ru, ×2, 11.02, +174.8, left the framework
Ru Cr P Ru Ga Ru Cr Ru Ga Ru Ru Ru Ru Ru P Ru Cr Ru Cr Ru P Ga Ga P, ×2, 10.88, +192.5
Ru Ru P P Ga Ru Cr Ru Ru Ru Ru Cr Ru Ga P Ru Cr Ru Cr Ru P Ga Ga Ru, ×2, 11.17, +193.7
Ru Ru P Ru Ga Ru Cr Ru P Ga Cr Ru Ru Ru P Ru Cr Ru Ga Ru P Ga Cr Ru, ×2, 11.10, +175.0, left the framework
Ru Ru P Ru Ga Ru Cr Ru P Ga Ru Ru Cr Ru P Ru Ga Ga Ru Ru P Ru Cr Cr, ×2, 11.24, +194.0, left the framework
Ru Ru P Ru Ga Ru Cr Ru Cr Ru Ru Ru Ru Ga P Ru Cr Ru Cr Ru P Ga Ga P, ×2, 10.81, +193.6, left the framework
Ga Ga P Ru Cr Ru Cr Ru Ru Ru Ru Ru Ru Ru P Ru Ru Cr Ru Ga P Ga Cr P, ×2, 10.83, +193.8, left the framework
Cr Ru P Ru Cr Ru Ru Cr P Ga Ru Ru Ru Ru P Ga Cr Ga Ru Ru P Ru Ru Ga, ×2, 11.04, +192.0
Ru Ru P Ru Ga Ru Ru Cr Ga Ga Cr Ru Ru Ru P Ru Cr Ru Cr Ru P Ga Ru P, ×2, 11.50, +186.2, left the framework
Ru Ru P Ru Ga Ru Cr Ru Cr Ga Ru Ru Ru Ru P Ru Cr Ru Cr Ru P Ga Ga P, ×2, 11.30, +180.4, left the framework
Ru Ru P Ru Ga Ru Cr Ru Ga Cr Ru Ru Ru Ru P Ru Cr Ru Ru Cr P Ga Ga P, ×2, 10.88, +175.8, left the framework
Ru Ru P Ru Ga Ru Cr Ru Ga Ru P Ru Ru Ru P Ru Cr Ru Cr Cr P Ga Ga Ru, ×2, 11.25, +191.1
Ru Ru P Ru Cr Ru Ru Ru Ga Ga P Cr Ru Ru P Ru Cr Cr Ga Ru P Ga Ru Ru, ×2, 11.09, +180.3, left the framework
Ru Ru P Ru Ga Ru Cr Ru P Ga Cr Ru Ru Ru P Ru Cr Cr Ru Ru P Ga Ga Ru, ×2, 11.10, +185.6, left the framework
Ru Ru P Ru Ga Ru Cr Ru Ru Ru Ru Cr Ru Ga P Ru Ga Ru Cr Ru P Cr Ga P, ×2, 11.05, +187.5, left the framework
Ru P P Ru Ga Ru Ru Ru Cr Ru Cr Ru Ru Ru P Ru Cr Cr Ru Ru P Ga Ga Ga, ×2, 11.45, +194.7
Ru Ru P Ru Ga Ru Cr Cr Ru Ru Ru Ru Ru Ga P Ru Cr Ru Ru Cr P Ga Ga P, ×2, 10.94, +183.0, left the framework
Ru Ru P Ru Ga Ru Cr Ga Ru Ru Ru Cr Ru Ga P Ru Cr Ru Cr Ru P Ru Ga P, ×2, 11.24, +184.7, left the framework
Cr Ru P Ru Ga Ru Cr Ru Ru Ru Ru Ru Ru Ga P Ru Cr Ru Cr Ru P Ga Ga P, ×2, 11.46, +180.8
Ru Ru P Ru Ga Ru Cr Ru Ru Ga Ru Ru Ru Ga P Ru Cr Ru Cr Cr P Ga Ru P, ×2, 11.41, +191.9, left the framework
Ru Ru P Ru Ga Ru Cr Ru Ru Ru Ru Cr Ru Ga P Ru P Ru Cr Ru P Ga Ga Cr, ×2, 11.27, +196.5
Ru Ru P Ga Ga Ru Cr Ru Ga Ru P Ru Ru Ru P Ru Cr Ga Cr Cr P Ru Ru Ru, ×2, 10.91, +197.1, left the framework
Ru Ru P Ru Ga Ru Cr Cr Ru Ru Ru Ru Ru Ga P Ru Cr Ru Cr Ru P Ga Ga P, ×2, 11.36, +192.7, left the framework
Ru Ru P Ru Ga Ru Cr Ru Ru Ru Cr Ru Ru Ga P Ru Cr Ru Ru Cr P Ga Ga P, ×2, 10.93, +195.3
Ru Ru P Ru Ga Ru Cr Ru Cr Ga Cr P Ru Ru P Cr Ga Ru Ru Ru P Ga Ru Ru, ×2, 11.18, +196.4, left the framework
Ru Ru P Ru Cr Ru Ru Ru P Ga Ga Ga Cr Ru P Ru Ga Cr Cr Ru P Ru Ru Ru, ×2, 11.31, +189.2, left the framework
Ru Ru P Cr Ga Ru Ru Ru P Ga Ru Ru Ru Ru P Ru Ga Ga Cr Ru P Ru Cr Cr, ×2, 11.06, +195.3
Ru Ru P Ru Cr Ru Ga Ru P Ga Ru Ru Ru Ru P Ru Ga Ru Cr Ru P Ga Cr Cr, ×2, 11.09, +191.5, left the framework
Ru Ru P Ru Ga Ru Cr Ru Ga Cr Ru Ru Ru Ru P Ru Cr Ru Cr Ru P Ga Ga P, ×2, 10.85, +191.9, left the framework

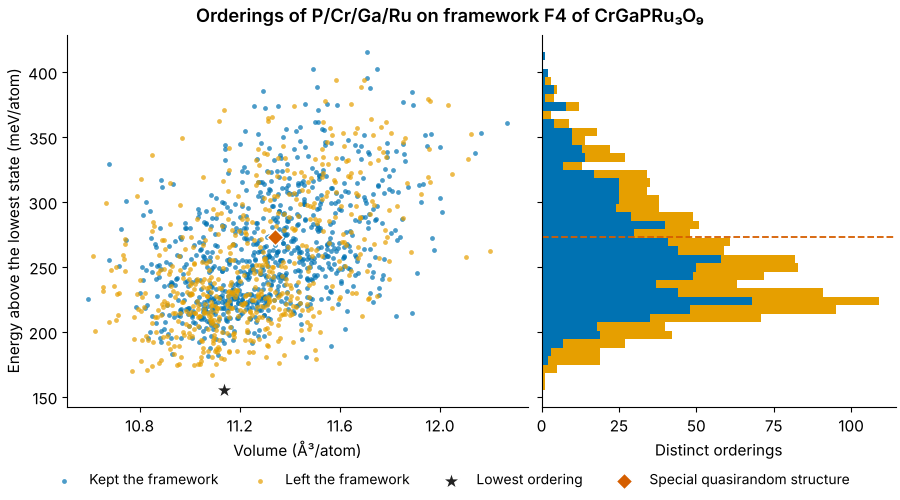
A sample of 1,400 orderings of P/Cr/Ga/Ru in the 60-atom cell of framework F4, weighted towards low energies, lies from +155.2 to +415.8 meV/atom once relaxed. The special quasirandom structure lies at +273.0. In 587 the atoms left the framework.
